# The electronic properties of each polymorph of Lu6GeAu

Lu6GeAu is treated as an alloy, with no charges. A search with a learned interatomic potential found its low states, of which a few were chosen to stand for the rest. The states were relaxed in DFT (VASP 6.6.1, r²SCAN+rVV10, PAW, a cutoff of 600 eV, no spin-orbit coupling and no U), keeping their symmetry. They were picked by the potential's energies, as the lowest states of the close polymorphs and of some unlike ones, with samples of the orderings, so some low states are left out. The relaxations used a coarser k-mesh than the final energies and bands. A structure is given by its space group, its conventional cell in Å and degrees, and one atom of each site, with its Wyckoff position and fractional coordinates. Wave vectors and meshes refer to the primitive cell that was calculated, which isn't always the one printed. An atom's neighbours are those within 1.2 times the distance of its nearest, with each distance scaled by the two atoms' covalent radii, and any within the sum of those radii.

The states, with their space group (at a looser tolerance than in the listed structures), their energy in meV per atom above the lowest in DFT and in the learned potential, their volume in Å³/atom, and their r²SCAN+rVV10 gap in eV:
F1-1 (one ordering of polymorph F1), Pmc21: 0.0, 0.0, 25.68, metal
F1-9 (an ordering of polymorph F1), P1: +0.6, +2.6, 25.79, metal, not fully relaxed
F1-SQS (a special quasirandom structure of polymorph F1), P1: +4.1, +5.1, 25.71, metal, not fully relaxed
F1-51 (an ordering of polymorph F1), P1: +4.7, +4.4, 25.73, metal, not fully relaxed
F2-1 (one ordering of polymorph F2), C2: +10.2, +4.0, 25.42, metal
F2-6 (an ordering of polymorph F2), C2: +10.6, +4.7, 25.54, metal, not fully relaxed
S133 (an ordered state of polymorph F1), P21/m: +12.3, +8.9, 25.83, metal
F3-1 (one ordering of polymorph F3), C2: +12.8, +4.3, 25.25, metal
S152 (an ordered state), Cm: +13.3, +11.8, 25.60, metal, not fully relaxed
F1-219 (an ordering of polymorph F1), P1: +15.8, +6.2, 25.60, metal, not fully relaxed
F2-20 (an ordering of polymorph F2), P1: +15.9, +9.3, 25.53, metal, not fully relaxed
F2-36 (an ordering of polymorph F2), P1: +17.8, +10.3, 25.48, metal
F3-8 (an ordering of polymorph F3), P1: +24.2, +10.9, 25.27, metal
F3-15 (an ordering of polymorph F3), P1: +24.2, +11.8, 25.27, metal
F3-31 (an ordering of polymorph F3), P1: +29.1, +14.3, 25.23, metal

The polymorphs in DFT, with the static energy of the lowest state calculated for each, in meV per atom above the lowest of all and then against the competing mixture:
F1: 0.0, +67.6
F2: +10.2, +77.8
F3: +12.8, +80.3
S152: +13.3, +80.8
Of the potential's leading polymorphs, S158 and S175 have no DFT result.
In static DFT Lu6GeAu lies 67.6 meV/atom above Lu2Au, Lu5Ge3 and Lu, which are DFT's lowest mixture of the solids that the potential put in a mixture at any temperature. With the potential's free energies shifted by DFT, the lowest polymorph with DFT and its free energy above the products in meV per atom are F1 at +65.8 at 100 K, F1 at +61.9 at 300 K, F1 at +57.9 at 450 K, F1 at +54.3 at 600 K and F1 at +47.2 at 900 K. On that basis, at 100, 300, 450, 600 and 900 K Lu6GeAu is unstable, and would split into Lu, Lu2Au and Lu5Ge3.

## Each polymorph's properties

Each polymorph has its own properties, averaged over its own orderings and no others. An ordering's share is the potential's, for all the orderings that it stands for, times the Boltzmann factor of what DFT changes in the energy of its cell. Where one ordering's DFT energy is rough, its polymorph keeps the potential's shares, and DFT moves no weight. An error of 1 meV per atom in a large cell is several kT, so DFT's shares can fall on one ordering by chance, and the average under the potential's own shares follows in brackets. The spread is that over the orderings. The polymorphs' properties are for static structures, with no thermal expansion and no shift of the gap by vibrations.

Polymorph F1 at 100 K: F1-1 100%. That is 1.0 effective orderings, and the weights are the potential's.
volume: 25.68 Å³/atom, spread 0.00 (25.68)
share that is metallic: 1.00
r²SCAN+rVV10 gap: 0.000 eV
density of states at the Fermi level: 0.887 per eV and atom, spread 0.000 (0.887)

Polymorph F1 at 200 K: F1-1 99%, F1-9 1.3%. That is 1.0 effective orderings, and the weights are the potential's.
volume: 25.68 Å³/atom, spread 0.01 (25.68)
share that is metallic: 1.00
r²SCAN+rVV10 gap: 0.000 eV
density of states at the Fermi level: 0.886 per eV and atom, spread 0.005 (0.886)

Polymorph F1 at 300 K: F1-1 87%, F1-9 12%. That is 1.3 effective orderings, and the weights are the potential's.
volume: 25.69 Å³/atom, spread 0.04 (25.69)
share that is metallic: 1.00
r²SCAN+rVV10 gap: 0.000 eV
density of states at the Fermi level: 0.881 per eV and atom, spread 0.015 (0.881)

Polymorph F1 at 450 K: F1-1 54%, F1-9 38%, F1-51 7.0%, F1-219 1.7%. That is 2.3 effective orderings, and the weights are the potential's.
volume: 25.72 Å³/atom, spread 0.05 (25.72)
share that is metallic: 1.00
r²SCAN+rVV10 gap: 0.000 eV
density of states at the Fermi level: 0.874 per eV and atom, spread 0.030 (0.874)

Polymorph F1 at 600 K: F1-9 45%, F1-1 27%, F1-51 19%, F1-219 8.7%. That is 3.1 effective orderings, and the weights are the potential's.
volume: 25.73 Å³/atom, spread 0.06 (25.73)
share that is metallic: 1.00
r²SCAN+rVV10 gap: 0.000 eV
density of states at the Fermi level: 0.883 per eV and atom, spread 0.047 (0.883)

Polymorph F1 at 750 K: F1-9 40%, F1-51 26%, F1-219 19%, F1-1 15%. That is 3.5 effective orderings, and the weights are the potential's.
volume: 25.72 Å³/atom, spread 0.07 (25.72)
share that is metallic: 1.00
r²SCAN+rVV10 gap: 0.000 eV
density of states at the Fermi level: 0.899 per eV and atom, spread 0.058 (0.899)

Polymorph F1 at 900 K: F1-9 34%, F1-51 30%, F1-219 28%, F1-1 8.5%. That is 3.5 effective orderings, and the weights are the potential's.
volume: 25.71 Å³/atom, spread 0.07 (25.71)
share that is metallic: 1.00
r²SCAN+rVV10 gap: 0.000 eV
density of states at the Fermi level: 0.914 per eV and atom, spread 0.063 (0.914)

Polymorph F1 at 1050 K: F1-219 36%, F1-51 31%, F1-9 28%, F1-1 5.5%. That is 3.3 effective orderings, and the weights are the potential's.
volume: 25.70 Å³/atom, spread 0.08 (25.70)
share that is metallic: 1.00
r²SCAN+rVV10 gap: 0.000 eV
density of states at the Fermi level: 0.925 per eV and atom, spread 0.064 (0.925)

Polymorph F1 at 1200 K: F1-219 42%, F1-51 31%, F1-9 24%, F1-1 3.9%. That is 3.1 effective orderings, and the weights are the potential's.
volume: 25.69 Å³/atom, spread 0.08 (25.69)
share that is metallic: 1.00
r²SCAN+rVV10 gap: 0.000 eV
density of states at the Fermi level: 0.934 per eV and atom, spread 0.063 (0.934)

Polymorph F1 at 1500 K: F1-219 50%, F1-51 30%, F1-9 18%, F1-1 2.3%. That is 2.7 effective orderings, and the weights are the potential's.
volume: 25.67 Å³/atom, spread 0.08 (25.67)
share that is metallic: 1.00
r²SCAN+rVV10 gap: 0.000 eV
density of states at the Fermi level: 0.946 per eV and atom, spread 0.061 (0.946)

Polymorph F1 at 1800 K: F1-219 55%, F1-51 28%, F1-9 15%, F1-1 1.5%. That is 2.5 effective orderings, and the weights are the potential's.
volume: 25.67 Å³/atom, spread 0.07 (25.67)
share that is metallic: 1.00
r²SCAN+rVV10 gap: 0.000 eV
density of states at the Fermi level: 0.953 per eV and atom, spread 0.059 (0.953)

Polymorph F2 at 100 K: F2-1 97%, F2-6 2.9%. That is 1.1 effective orderings, and the weights are the potential's.
volume: 25.43 Å³/atom, spread 0.02 (25.43)
share that is metallic: 1.00
r²SCAN+rVV10 gap: 0.000 eV
density of states at the Fermi level: 0.929 per eV and atom, spread 0.003 (0.929)

Polymorph F2 at 200 K: F2-1 90%, F2-6 10%. That is 1.2 effective orderings, and the weights are the potential's.
volume: 25.43 Å³/atom, spread 0.03 (25.43)
share that is metallic: 1.00
r²SCAN+rVV10 gap: 0.000 eV
density of states at the Fermi level: 0.927 per eV and atom, spread 0.005 (0.927)

Polymorph F2 at 300 K: F2-1 85%, F2-6 15%. That is 1.3 effective orderings, and the weights are the potential's.
volume: 25.44 Å³/atom, spread 0.04 (25.44)
share that is metallic: 1.00
r²SCAN+rVV10 gap: 0.000 eV
density of states at the Fermi level: 0.927 per eV and atom, spread 0.006 (0.927)

Polymorph F2 at 450 K: F2-1 80%, F2-6 18%, F2-20 1.4%. That is 1.5 effective orderings, and the weights are the potential's.
volume: 25.45 Å³/atom, spread 0.04 (25.45)
share that is metallic: 1.00
r²SCAN+rVV10 gap: 0.000 eV
density of states at the Fermi level: 0.926 per eV and atom, spread 0.007 (0.926)

Polymorph F2 at 600 K: F2-1 73%, F2-6 20%, F2-20 5.7%, F2-36 1.5%. That is 1.7 effective orderings, and the weights are the potential's.
volume: 25.45 Å³/atom, spread 0.05 (25.45)
share that is metallic: 1.00
r²SCAN+rVV10 gap: 0.000 eV
density of states at the Fermi level: 0.927 per eV and atom, spread 0.009 (0.927)

Polymorph F2 at 750 K: F2-1 64%, F2-6 19%, F2-20 12%, F2-36 4.0%. That is 2.1 effective orderings, and the weights are the potential's.
volume: 25.46 Å³/atom, spread 0.05 (25.46)
share that is metallic: 1.00
r²SCAN+rVV10 gap: 0.000 eV
density of states at the Fermi level: 0.929 per eV and atom, spread 0.011 (0.929)

Polymorph F2 at 900 K: F2-1 55%, F2-20 19%, F2-6 18%, F2-36 7.4%. That is 2.6 effective orderings, and the weights are the potential's.
volume: 25.47 Å³/atom, spread 0.05 (25.47)
share that is metallic: 1.00
r²SCAN+rVV10 gap: 0.000 eV
density of states at the Fermi level: 0.932 per eV and atom, spread 0.012 (0.932)

Polymorph F2 at 1050 K: F2-1 47%, F2-20 25%, F2-6 16%, F2-36 11%. That is 3.0 effective orderings, and the weights are the potential's.
volume: 25.47 Å³/atom, spread 0.05 (25.47)
share that is metallic: 1.00
r²SCAN+rVV10 gap: 0.000 eV
density of states at the Fermi level: 0.934 per eV and atom, spread 0.013 (0.934)

Polymorph F2 at 1200 K: F2-1 41%, F2-20 30%, F2-6 15%, F2-36 14%. That is 3.3 effective orderings, and the weights are the potential's.
volume: 25.48 Å³/atom, spread 0.05 (25.48)
share that is metallic: 1.00
r²SCAN+rVV10 gap: 0.000 eV
density of states at the Fermi level: 0.936 per eV and atom, spread 0.014 (0.936)

Polymorph F2 at 1500 K: F2-20 37%, F2-1 32%, F2-36 20%, F2-6 12%. That is 3.5 effective orderings, and the weights are the potential's.
volume: 25.49 Å³/atom, spread 0.05 (25.49)
share that is metallic: 1.00
r²SCAN+rVV10 gap: 0.000 eV
density of states at the Fermi level: 0.939 per eV and atom, spread 0.014 (0.939)

Polymorph F2 at 1800 K: F2-20 41%, F2-1 26%, F2-36 23%, F2-6 10%. That is 3.4 effective orderings, and the weights are the potential's.
volume: 25.49 Å³/atom, spread 0.04 (25.49)
share that is metallic: 1.00
r²SCAN+rVV10 gap: 0.000 eV
density of states at the Fermi level: 0.941 per eV and atom, spread 0.013 (0.941)

Polymorph F3 at 100 K: F3-1 100%. That is 1.0 effective orderings, and the weights are the potential's.
volume: 25.25 Å³/atom
share that is metallic: 1.00
r²SCAN+rVV10 gap: 0.000 eV
density of states at the Fermi level: 0.934 per eV and atom

Polymorph F3 at 200 K: F3-1 100%. That is 1.0 effective orderings, and DFT moved under 0.05% of the weight.
volume: 25.25 Å³/atom
share that is metallic: 1.00
r²SCAN+rVV10 gap: 0.000 eV
density of states at the Fermi level: 0.934 per eV and atom

Polymorph F3 at 300 K: F3-1 100%. That is 1.0 effective orderings, and DFT moved 0.4% of the weight.
volume: 25.25 Å³/atom, spread 0.00 (25.25)
share that is metallic: 1.00
r²SCAN+rVV10 gap: 0.000 eV
density of states at the Fermi level: 0.934 per eV and atom, spread 0.000 (0.934)

Polymorph F3 at 450 K: F3-1 100%. That is 1.0 effective orderings, and DFT moved 6.2% of the weight.
volume: 25.25 Å³/atom, spread 0.00 (25.25)
share that is metallic: 1.00
r²SCAN+rVV10 gap: 0.000 eV
density of states at the Fermi level: 0.934 per eV and atom, spread 0.005 (0.941)

Polymorph F3 at 600 K: F3-1 98%, F3-8 1.1%. That is 1.0 effective orderings, and DFT moved 21% of the weight.
volume: 25.25 Å³/atom, spread 0.00 (25.25)
share that is metallic: 1.00
r²SCAN+rVV10 gap: 0.000 eV
density of states at the Fermi level: 0.936 per eV and atom, spread 0.015 (0.961)

Polymorph F3 at 750 K: F3-1 94%, F3-8 4.1%, F3-15 1.9%. That is 1.1 effective orderings, and DFT moved 35% of the weight.
volume: 25.25 Å³/atom, spread 0.01 (25.26)
share that is metallic: 1.00
r²SCAN+rVV10 gap: 0.000 eV
density of states at the Fermi level: 0.942 per eV and atom, spread 0.030 (0.986)

Polymorph F3 at 900 K: F3-1 85%, F3-8 9.4%, F3-15 4.6%, F3-31 1.4%. That is 1.4 effective orderings, and DFT moved 41% of the weight.
volume: 25.25 Å³/atom, spread 0.01 (25.26)
share that is metallic: 1.00
r²SCAN+rVV10 gap: 0.000 eV
density of states at the Fermi level: 0.953 per eV and atom, spread 0.045 (1.006)

Polymorph F3 at 1050 K: F3-1 73%, F3-8 16%, F3-15 8.0%, F3-31 3.2%. That is 1.8 effective orderings, and DFT moved 40% of the weight.
volume: 25.26 Å³/atom, spread 0.01 (25.26)
share that is metallic: 1.00
r²SCAN+rVV10 gap: 0.000 eV
density of states at the Fermi level: 0.968 per eV and atom, spread 0.057 (1.020)

Polymorph F3 at 1200 K: F3-1 61%, F3-8 22%, F3-15 11%, F3-31 5.6%. That is 2.3 effective orderings, and DFT moved 35% of the weight.
volume: 25.26 Å³/atom, spread 0.01 (25.26)
share that is metallic: 1.00
r²SCAN+rVV10 gap: 0.000 eV
density of states at the Fermi level: 0.983 per eV and atom, spread 0.063 (1.030)

Polymorph F3 at 1500 K: F3-1 43%, F3-8 31%, F3-15 16%, F3-31 11%. That is 3.2 effective orderings, and DFT moved 24% of the weight.
volume: 25.26 Å³/atom, spread 0.01 (25.26)
share that is metallic: 1.00
r²SCAN+rVV10 gap: 0.000 eV
density of states at the Fermi level: 1.008 per eV and atom, spread 0.066 (1.043)

Polymorph F3 at 1800 K: F3-8 35%, F3-1 31%, F3-15 19%, F3-31 15%. That is 3.6 effective orderings, and DFT moved 17% of the weight.
volume: 25.26 Å³/atom, spread 0.02 (25.26)
share that is metallic: 1.00
r²SCAN+rVV10 gap: 0.000 eV
density of states at the Fermi level: 1.025 per eV and atom, spread 0.064 (1.050)

Polymorph S152, which is taken as one ordered structure:
volume: 25.60 Å³/atom
share that is metallic: 1.00
r²SCAN+rVV10 gap: 0.000 eV
density of states at the Fermi level: 0.904 per eV and atom

The average density of states at the Fermi level of polymorph F1 at 300 K, as each ordering's share times its value:
F1-1: 0.8749 × 0.887 = 0.7758
F1-9: 0.1204 × 0.842 = 0.1014
F1-51: 0.0045 × 0.921 = 0.0041
The sum is 0.8813 over shares of 0.9998, which gives 0.881 per eV and atom.

The average density of states at the Fermi level of polymorph F1 at 900 K, as each ordering's share times its value:
F1-9: 0.3357 × 0.842 = 0.2827
F1-51: 0.2987 × 0.921 = 0.2750
F1-219: 0.2804 × 1.001 = 0.2806
F1-1: 0.0852 × 0.887 = 0.0756
The sum is 0.9138 over shares of 1.0000, which gives 0.914 per eV and atom.

The average density of states at the Fermi level of polymorph F3 at 900 K, as each ordering's share times its value:
F3-1: 0.8454 × 0.934 = 0.7894
F3-8: 0.0939 × 1.047 = 0.0983
F3-15: 0.0464 × 1.060 = 0.0492
F3-31: 0.0143 × 1.112 = 0.0159
The sum is 0.9528 over shares of 1.0000, which gives 0.953 per eV and atom.

The average density of states at the Fermi level of polymorph F2 at 300 K, as each ordering's share times its value:
F2-1: 0.8538 × 0.929 = 0.7933
F2-6: 0.1453 × 0.913 = 0.1327
F2-20: 0.0008 × 0.946 = 0.0008
The sum is 0.9267 over shares of 0.9999, which gives 0.927 per eV and atom.

The average density of states at the Fermi level of polymorph F2 at 900 K, as each ordering's share times its value:
F2-1: 0.5536 × 0.929 = 0.5143
F2-20: 0.1931 × 0.946 = 0.1826
F2-6: 0.1791 × 0.913 = 0.1636
F2-36: 0.0743 × 0.957 = 0.0711
The sum is 0.9317 over shares of 1.0001, which gives 0.932 per eV and atom.

The mean density of states of polymorph F1 at 300 K, per eV and atom, every 0.2 eV from -8 eV, with each ordering's valence top or Fermi level at 0:
0.00 0.00 0.00 0.00 0.00 0.01 0.09 0.10 0.12 0.16 0.58 2.53 4.11 13.20 22.49 15.31 1.45 0.03 0.13 0.28 0.38 0.35 0.44 0.48 0.35 0.40 0.40 0.42 0.38 0.45 0.41 0.41 0.43 0.55 0.66 0.75 0.80 0.87 1.06 0.94 0.91 0.72 0.65 0.86 1.06 1.12 1.13 0.94 0.94 0.89 0.93

The mean density of states of polymorph F1 at 900 K, per eV and atom, every 0.2 eV from -8 eV, with each ordering's valence top or Fermi level at 0:
0.00 0.00 0.00 0.00 0.00 0.01 0.10 0.11 0.14 0.24 1.16 3.09 2.74 12.81 29.59 9.60 0.38 0.03 0.13 0.30 0.35 0.41 0.44 0.45 0.43 0.40 0.39 0.36 0.41 0.39 0.41 0.44 0.47 0.56 0.66 0.74 0.79 0.89 0.98 0.96 0.93 0.79 0.78 0.96 1.10 1.03 0.97 0.89 0.86 0.95 0.90

The mean density of states of polymorph F3 at 300 K, per eV and atom, every 0.2 eV from -8 eV, with each ordering's valence top or Fermi level at 0:
0.00 0.00 0.00 0.00 0.00 0.00 0.00 0.01 0.16 0.30 0.34 0.99 3.90 8.58 33.37 11.92 0.53 0.02 0.11 0.25 0.38 0.46 0.43 0.42 0.36 0.42 0.47 0.37 0.37 0.42 0.37 0.36 0.50 0.60 0.69 0.76 0.82 0.86 0.91 1.05 0.89 0.99 1.09 1.03 1.08 0.94 0.76 0.77 0.73 0.71 0.76 0.67 0.68 0.68 0.64 0.72 0.66 0.81

The mean density of states of polymorph F3 at 900 K, per eV and atom, every 0.2 eV from -8 eV, with each ordering's valence top or Fermi level at 0:
0.00 0.00 0.00 0.00 0.00 0.00 0.00 0.03 0.16 0.27 0.33 1.04 3.89 8.86 32.96 11.97 0.53 0.02 0.12 0.25 0.38 0.46 0.43 0.41 0.36 0.41 0.47 0.38 0.37 0.42 0.38 0.37 0.50 0.60 0.68 0.75 0.81 0.86 0.92 1.05 0.92 1.00 1.09 1.03 1.08 0.94 0.75 0.77 0.73 0.71 0.75 0.67 0.69 0.68 0.65

The mean density of states of polymorph F2 at 300 K, per eV and atom, every 0.2 eV from -8 eV, with each ordering's valence top or Fermi level at 0:
0.00 0.00 0.00 0.00 0.00 0.01 0.13 0.22 0.06 0.11 0.58 1.94 2.83 7.53 34.82 10.98 0.66 0.29 0.21 0.21 0.26 0.37 0.46 0.44 0.44 0.34 0.33 0.39 0.46 0.47 0.40 0.42 0.53 0.54 0.59 0.68 0.77 0.94 1.09 1.00 0.91 0.91 0.99 0.94 0.88 0.81 0.79 0.91 0.89 0.98 0.98

The mean density of states of polymorph F2 at 900 K, per eV and atom, every 0.2 eV from -8 eV, with each ordering's valence top or Fermi level at 0:
0.00 0.00 0.00 0.00 0.00 0.01 0.12 0.19 0.10 0.12 0.51 2.01 2.94 7.83 34.50 10.95 0.62 0.25 0.20 0.22 0.28 0.37 0.47 0.43 0.44 0.35 0.33 0.39 0.47 0.45 0.40 0.40 0.52 0.54 0.59 0.69 0.78 0.95 1.10 1.01 0.92 0.92 1.01 0.96 0.90 0.83 0.79 0.86 0.87 0.97 0.96

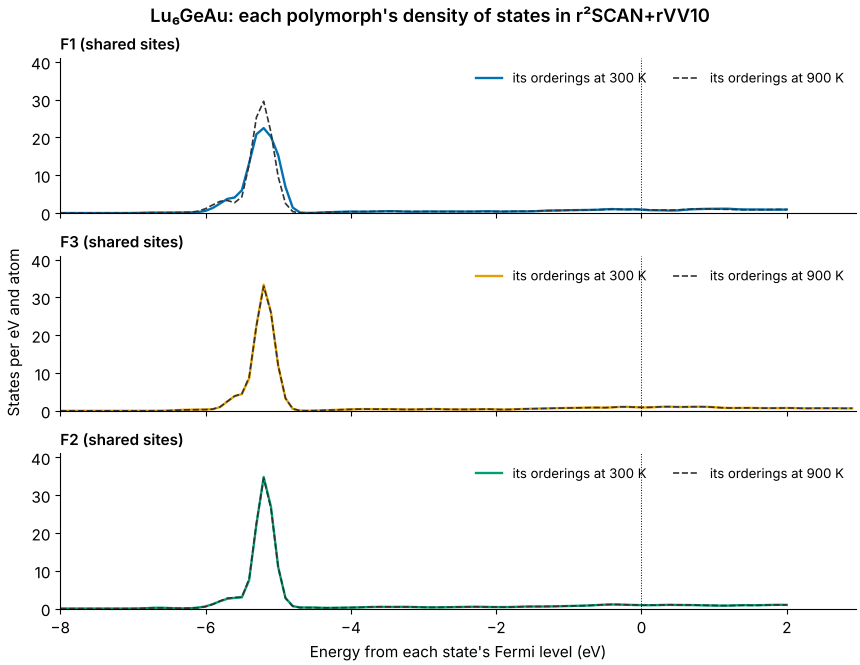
The density of states of F1, F3 and F2, the lowest 3 polymorphs in the potential at 300 K that have DFT. F1, F3 and F2 are each averaged over its own static orderings, as weighted at 300 and 900 K. Each state's Fermi level is put at 0, and each is smeared by 0.1 eV.
